# The electronic properties of each polymorph of RbMgAuBr4

The nominal charges in RbMgAuBr4 are Rb +1, Mg +2, Au +1 and Br -1. A search with a learned interatomic potential found its low states, of which a few were chosen to stand for the rest. The states were relaxed in DFT (VASP 6.6.1, r²SCAN+rVV10, PAW, a cutoff of 600 eV, no spin-orbit coupling and no U), keeping their symmetry. They were picked by the potential's energies, as the lowest states of the close polymorphs and of some unlike ones, so some low states are left out. The relaxations used a coarser k-mesh than the final energies and bands. A structure is given by its space group, its conventional cell in Å and degrees, and one atom of each site, with its Wyckoff position and fractional coordinates. Wave vectors and meshes refer to the primitive cell that was calculated, which isn't always the one printed. An atom's neighbours are those within 1.2 times the distance of its nearest, with each distance scaled by the two atoms' covalent radii, and any within the sum of those radii.

The states, with their space group (at a looser tolerance than in the listed structures), their energy in meV per atom above the lowest in DFT and in the learned potential, their volume in Å³/atom, and their r²SCAN+rVV10 gap in eV:
S3 (an ordered state), P1: 0.0, +0.6, 29.87, 2.46 (4.47 in the hybrid)
S7 (an ordered state), P1: +1.5, +2.5, 29.91, 2.46 (4.45 in the hybrid)
S4 (an ordered state), P-1: +1.7, +2.1, 30.06, 2.37 (4.36 in the hybrid)
S2 (an ordered state), P-1: +2.3, +0.1, 29.73, 2.94 (4.94 in the hybrid)
S5 (an ordered state), P1: +2.8, +2.2, 29.94, 2.49 (4.49 in the hybrid)
S1 (an ordered state), P21: +3.2, 0.0, 29.93, 3.09 (5.07 in the hybrid)
S6 (an ordered state), P1: +4.8, +2.5, 29.97, 2.93 (4.96 in the hybrid)
S8 (an ordered state), P21: +6.2, +2.6, 29.66, 3.18 (5.22 in the hybrid)
S10 (an ordered state), P-1: +8.1, +2.8, 30.75, 3.20 (5.20 in the hybrid)
S165 (an ordered state), P21/m: +15.3, +11.4, 30.82, 3.43 (5.50 in the hybrid)
S167 (an ordered state), P21/m: +16.0, +11.4, 30.92, 3.45 (5.52 in the hybrid)
S147 (an ordered state), C2: +17.5, +10.8, 32.70, 2.87 (4.89 in the hybrid)
S244 (an ordered state), P21/c: +18.8, +13.5, 31.27, 3.34 (5.41 in the hybrid)
The hybrid's share of exact exchange is 1/ε∞. For S1, S10, S147, S165, S167, S2, S244, S6, S4, S5, S7 and S8 it was taken from another low structure's ε∞. Any other ordering takes its framework's.

The polymorphs in DFT, with the static energy of the lowest state calculated for each, in meV per atom above the lowest of all and then against the competing mixture:
S3: 0.0, +51.2
S7: +1.5, +52.6
S4: +1.7, +52.8
S2: +2.3, +53.5
S5: +2.8, +54.0
S1: +3.2, +54.4
S6: +4.8, +56.0
S8: +6.2, +57.4
S10: +8.1, +59.3
S165: +15.3, +66.5
S167: +16.0, +67.2
S147: +17.5, +68.7
S244: +18.8, +70.0
Of the potential's leading polymorphs, S9 has no DFT result.
In static DFT RbMgAuBr4 lies 51.2 meV/atom above RbAuBr4, Au, RbMgBr3 and MgBr2, which are DFT's lowest mixture of the solids that the potential put in a mixture at any temperature. With the potential's free energies shifted by DFT, the lowest polymorph with DFT and its free energy above the products in meV per atom are S3 at +49.9 at 100 K, S3 at +47.8 at 300 K, S3 at +46.2 at 450 K, S3 at +44.6 at 600 K and S167 at +49.3 at 900 K. On that basis, at 100, 300, 450 and 600 K RbMgAuBr4 is unstable, and would split into Au, MgBr2, RbAuBr4 and RbMgBr3; at 900 K it is unstable, and would split into Au, RbMgBr3 and Br2 gas.

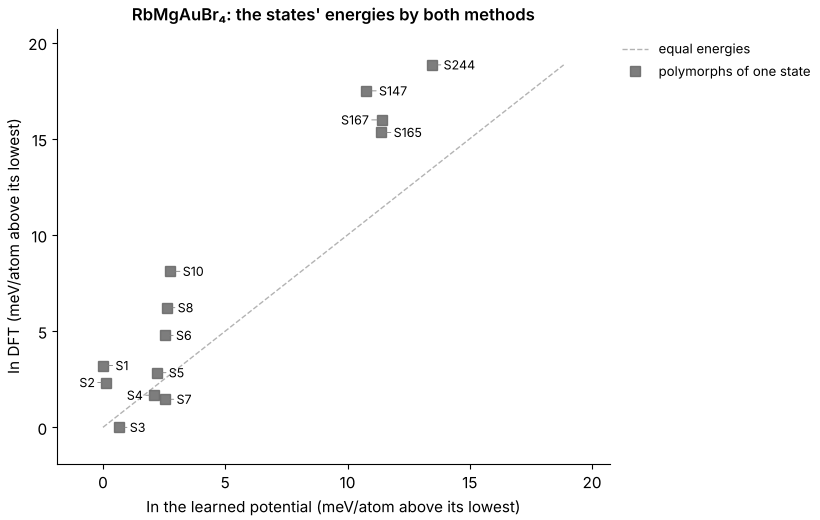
The static energies of the 13 states relaxed in r²SCAN+rVV10 against the learned potential's, by polymorph. DFT puts S3 lowest, and the potential's lowest of these, S1, 3.2 meV/atom above it. After a common shift the two differ by 2.4 meV/atom, as a root mean square.

## Each polymorph's properties

The polymorphs' properties are for static structures, with no thermal expansion and no shift of the gap by vibrations.

Polymorph S3, which is taken as one ordered structure:
volume: 29.87 Å³/atom
r²SCAN+rVV10 gap: 2.462 eV
r²SCAN+rVV10 direct gap: 2.655 eV
gap in the hybrid: 4.467 eV
mean inverse hole mass: 0.33 per electron mass
mean inverse electron mass: 1.62 per electron mass
framework's ε∞: 3.45

Polymorph S7, which is taken as one ordered structure:
volume: 29.91 Å³/atom
r²SCAN+rVV10 gap: 2.460 eV
r²SCAN+rVV10 direct gap: 2.680 eV
gap in the hybrid: 4.450 eV
mean inverse hole mass: 0.29 per electron mass
mean inverse electron mass: 1.60 per electron mass

Polymorph S4, which is taken as one ordered structure:
volume: 30.06 Å³/atom
r²SCAN+rVV10 gap: 2.373 eV
r²SCAN+rVV10 direct gap: 2.373 eV
gap in the hybrid: 4.359 eV
mean inverse hole mass: 0.27 per electron mass
mean inverse electron mass: 1.59 per electron mass

Polymorph S2, which is taken as one ordered structure:
volume: 29.73 Å³/atom
r²SCAN+rVV10 gap: 2.939 eV
r²SCAN+rVV10 direct gap: 3.011 eV
gap in the hybrid: 4.936 eV
mean inverse hole mass: 0.25 per electron mass
mean inverse electron mass: 1.75 per electron mass

Polymorph S5, which is taken as one ordered structure:
volume: 29.94 Å³/atom
r²SCAN+rVV10 gap: 2.489 eV
r²SCAN+rVV10 direct gap: 2.626 eV
gap in the hybrid: 4.494 eV
mean inverse hole mass: 0.15 per electron mass
mean inverse electron mass: 1.37 per electron mass

Polymorph S1, which is taken as one ordered structure:
volume: 29.93 Å³/atom
r²SCAN+rVV10 gap: 3.089 eV
r²SCAN+rVV10 direct gap: 3.089 eV
gap in the hybrid: 5.066 eV
mean inverse hole mass: 0.33 per electron mass
mean inverse electron mass: 2.02 per electron mass

Polymorph S6, which is taken as one ordered structure:
volume: 29.97 Å³/atom
r²SCAN+rVV10 gap: 2.926 eV
r²SCAN+rVV10 direct gap: 2.939 eV
gap in the hybrid: 4.960 eV
mean inverse hole mass: 0.14 per electron mass
mean inverse electron mass: 1.61 per electron mass

Polymorph S8, which is taken as one ordered structure:
volume: 29.66 Å³/atom
r²SCAN+rVV10 gap: 3.183 eV
r²SCAN+rVV10 direct gap: 3.361 eV
gap in the hybrid: 5.218 eV
mean inverse hole mass: 0.33 per electron mass
mean inverse electron mass: 2.17 per electron mass

Polymorph S10, which is taken as one ordered structure:
volume: 30.75 Å³/atom
r²SCAN+rVV10 gap: 3.202 eV
r²SCAN+rVV10 direct gap: 3.406 eV
gap in the hybrid: 5.199 eV
mean inverse hole mass: 0.76 per electron mass
mean inverse electron mass: 1.79 per electron mass

Polymorph S165, which is taken as one ordered structure:
volume: 30.82 Å³/atom
r²SCAN+rVV10 gap: 3.430 eV
r²SCAN+rVV10 direct gap: 3.669 eV
gap in the hybrid: 5.504 eV
mean inverse hole mass: 0.36 per electron mass
mean inverse electron mass: 2.16 per electron mass

Polymorph S167, which is taken as one ordered structure:
volume: 30.92 Å³/atom
r²SCAN+rVV10 gap: 3.446 eV
r²SCAN+rVV10 direct gap: 3.794 eV
gap in the hybrid: 5.522 eV
mean inverse hole mass: 0.48 per electron mass
mean inverse electron mass: 2.11 per electron mass

Polymorph S147, which is taken as one ordered structure:
volume: 32.70 Å³/atom
r²SCAN+rVV10 gap: 2.874 eV
r²SCAN+rVV10 direct gap: 2.900 eV
gap in the hybrid: 4.891 eV
mean inverse hole mass: 0.84 per electron mass
mean inverse electron mass: 1.71 per electron mass

Polymorph S244, which is taken as one ordered structure:
volume: 31.27 Å³/atom
r²SCAN+rVV10 gap: 3.335 eV
r²SCAN+rVV10 direct gap: 3.579 eV
gap in the hybrid: 5.407 eV
mean inverse hole mass: 0.43 per electron mass
mean inverse electron mass: 2.31 per electron mass

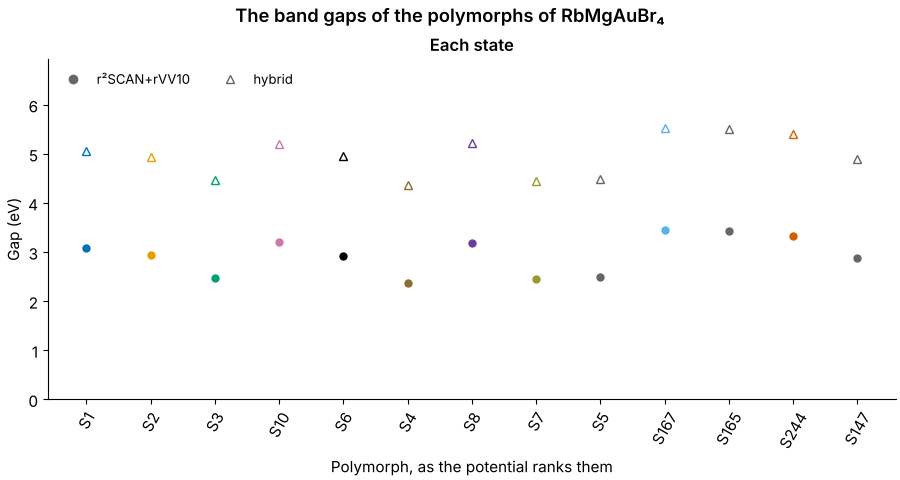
The gaps of each polymorph's states that have DFT, with the hybrid's as triangles; in r²SCAN+rVV10 S1 has 3.09 eV.

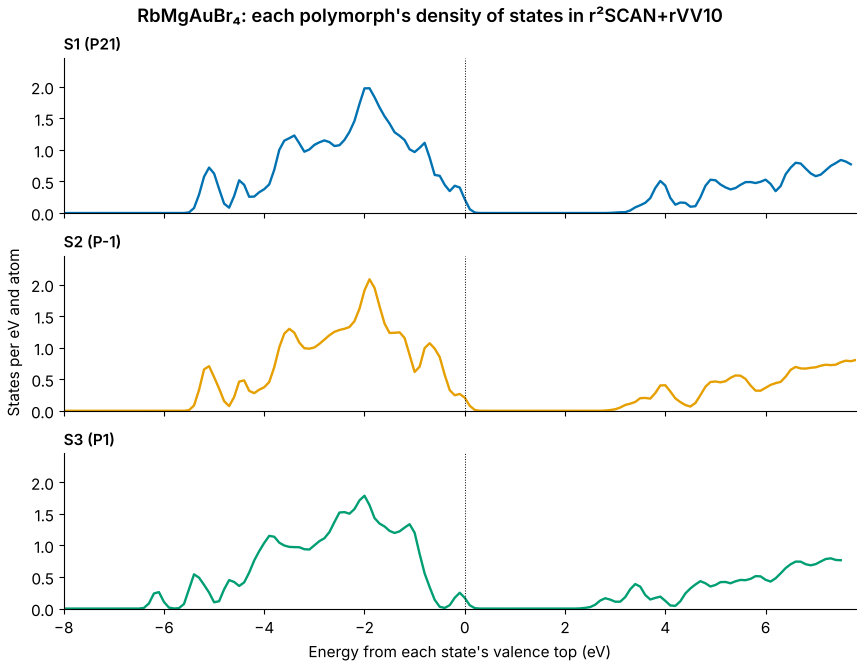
The density of states of S1, S2 and S3, the lowest 3 polymorphs in the potential at 300 K that have DFT. Each state's valence top is put at 0, and each is smeared by 0.1 eV.
